# Growing a film: the amorphous limit and substrates: Ga2Ir3Pb3O12, polymorph F1

The nominal charges in Ga2Ir3Pb3O12 are Ga +3, Ir +4, Pb +2 and O -2.

Five copies of S1, of 100 atoms each, were melted in the learned potential at 3200 K, which is superheated and no melting point, and held there for 8 ps. Each liquid was relaxed as it stood, and also cooled from 2400 to 640 K at 55 K/ps and then relaxed.

To melt it, the crystal was expanded and heated in steps. The slowest element's mean square displacement in each step, as the median of the five, and then in each held liquid over its second half:
```
1200 K  0.21 Å²
1600 K  0.39 Å²
2000 K  0.82 Å²
2500 K  2.50 Å²
3200 K  7.11 Å²
in the liquids: 13.6 11.7 11.2 17.6 12.5 Å²
```

Energies in meV/atom at 0 K. Strongest Bragg peak (S1 has 0.80; above 0.5 not counted as a glass). Share of the nominal anions bonded to another one.
```
melt  quench   E - E(S1)  V/V(S1)  Bragg peak  paired anions
   1  at once     +239.9     1.20        0.16           0.03
   2  at once     +252.5     1.15        0.16           0.00
   3  at once     +267.7     1.20        0.15           0.03
   4  at once     +265.6     1.23        0.15           0.03
   5  at once     +246.0     1.20        0.14           0.03
   1  cooled      +174.5     1.26        0.23           0.00
   2  cooled      +183.8     1.21        0.20           0.00
   3  cooled      +164.7     1.22        0.23           0.00
   4  cooled      +161.5     1.19        0.18           0.00
   5  cooled      +157.7     1.17        0.26           0.00
at once: 5 glasses, lowest +239.9, mean +254.3, standard deviation 12.1
cooled: 5 glasses, lowest +157.7, mean +168.4, standard deviation 10.6
```

The samples are small and were cooled in picoseconds, so a real amorphous film would lie lower, and the limit is an upper bound. The standard deviation is between melts, and leaves out the error of the potential. Only lattices were compared, with nothing calculated of the interface or of reactions at it. Matches in large cells often arise by chance. The potential's own check rates its energies of these glasses as unusually uncertain.

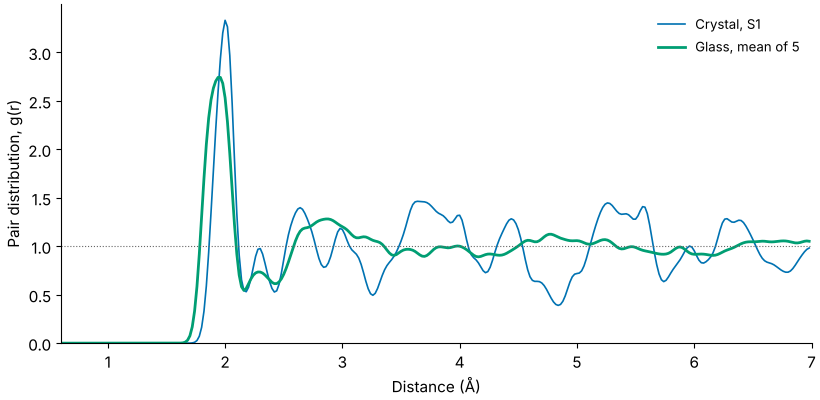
The pair distribution of all atoms in S1 and in the cooled glasses, broadened by 0.05 Å.

Each close polymorph's matches follow. Planes are indexed in the conventional cell on the first line, and a positive strain stretches the film.

```
F1: P1, a b c 5.624 7.240 7.267, angles 118.9 93.7 104.9, from DFT, at this ordering's positions with shared sites taken as one
substrate  face        film plane  cells, film:substrate  area (Å²)  film's strains (%)
Pt         (1 1 1)     (1 0 0)                       1:7       46.8  +1.93 -0.38
InP        (1 1 1)     (1 0 0)                       1:3       45.0  -0.01 -2.28
BaF2       (1 1 1)     (0 1 -1)                      2:5       82.3  +2.92 +1.60
Cu         (1 1 1)     (0 1 -1)                     2:15       82.4  +2.95 +1.62
Al2O3      (1 1 -2 0)  (1 0 -1)                      2:3      106.6  +1.92 -2.22
MgF2       (1 1 0)     (1 -1 0)                      2:5       98.4  -0.07 -2.39
substrates that match: 6 of 29
```

```
S4: C2/m, a b c 21.133 6.613 7.062, angles 90.0 92.5 90.0, from DFT
substrate  face        film plane  cells, film:substrate  area (Å²)  film's strains (%)
Cu         (1 1 1)     (1 0 0)                      2:17       93.3  +1.83 -1.87
CdTe       (1 1 0)     (1 0 0)                       2:3       90.3  -1.36 -2.02
substrates that match: 2 of 29
```

```
F2: P1, a b c 7.202 7.843 9.501, angles 93.5 102.1 107.6, from DFT, at this ordering's positions with shared sites taken as one
substrate  face        film plane  cells, film:substrate  area (Å²)  film's strains (%)
GaAs       (1 1 1)     (0 0 1)                       2:8      110.6  +3.00 -0.34
substrates that match: 1 of 29
```

```
F3: Cm, a b c 12.294 3.181 13.295, angles 90.0 102.9 90.0, from DFT, at this ordering's positions with shared sites taken as one
substrate  face        film plane  cells, film:substrate  area (Å²)  film's strains (%)
AlN        (0 0 0 1)   (2 0 -1)                      1:5       41.7  +0.64 -2.50
MgF2       (0 0 1)     (1 0 0)                       2:4       84.5  +2.14 -2.24
TiO2       (0 0 1)     (1 0 0)                       2:4       84.0  +1.87 -2.50
CdTe       (0 0 1)     (1 0 0)                       2:4       85.1  +2.54 -1.86
KBr        (0 0 1)     (1 0 0)                       2:4       85.5  +2.75 -1.66
KCl        (0 0 1)     (1 0 -1)                      2:5       97.0  -2.07 -2.45
substrates that match: 6 of 29
```

```
S10: P1, a b c 3.175 6.440 13.089, angles 100.4 94.2 103.1, from DFT
substrate  face        film plane  cells, film:substrate  area (Å²)  film's strains (%)
ZnO        (0 0 0 1)   (0 1 2)                       1:7       63.3  +2.04 -1.63
LiF        (0 0 1)     (0 1 -2)                     2:13      102.8  +2.13 -1.89
KCl        (0 0 1)     (0 1 1)                       2:5       97.0  +0.84 -2.77
substrates that match: 3 of 29
```

```
S23: P-1, a b c 7.161 7.643 11.493, angles 82.6 77.7 66.2, from DFT
substrate  face        film plane  cells, film:substrate  area (Å²)  film's strains (%)
MgF2       (1 1 0)     (0 0 1)                       2:5       98.4  +0.43 -2.14
Al2O3      (0 1 -1 2)  (0 0 1)                       2:4       97.2  -0.43 -2.53
AlN        (0 0 0 1)   (1 1 0)                      1:11       91.6  +1.52 -2.79
substrates that match: 3 of 29
```

```
S58: P-1, a b c 7.098 7.427 11.526, angles 90.1 102.4 110.1, from DFT
substrate  face        film plane  cells, film:substrate  area (Å²)  film's strains (%)
InP        (1 1 0)     (0 0 1)                       1:2       49.0  +1.97 -2.94
MgO        (1 1 0)     (0 0 1)                       1:4       49.6  +2.56 -2.38
Pt         (1 1 1)     (1 0 -1)                     1:13       86.9  -0.08 -1.78
Cu         (1 1 1)     (0 0 1)                      2:18       98.8  +1.73 -1.91
ZnO        (0 0 0 1)   (0 0 1)                      2:11       99.4  +2.62 -2.16
Ge         (1 1 0)     (0 1 -1)                      1:4       90.4  +2.67 -2.67
substrates that match: 7 of 29, the first 6 shown
```

```
S48: P1, a b c 7.222 7.643 11.277, angles 83.8 78.9 66.1, from DFT
substrate  face        film plane  cells, film:substrate  area (Å²)  film's strains (%)
MgF2       (1 1 0)     (0 1 0)                       1:4       78.8  -0.21 -1.24
Pt         (1 1 1)     (0 1 0)                      1:12       80.2  +1.85 -1.46
SiC        (0 0 0 1)   (1 1 0)                      1:11       90.0  +0.65 -1.98
Cu         (1 1 1)     (1 0 0)                      1:15       82.4  -1.15 -2.77
TiO2       (1 1 0)     (0 1 0)                       1:4       76.5  -1.31 -2.99
AlN        (0 0 0 1)   (1 1 0)                      1:11       91.6  +1.55 -1.10
substrates that match: 6 of 29
```

Those substrates' conventional cells, in Å, as relaxed in r²SCAN+rVV10:
```
Pt       Fm-3m     3.929 3.929 3.929
InP      F-43m     5.887 5.887 5.887
BaF2     Fm-3m     6.166 6.166 6.166
Cu       Fm-3m     3.561 3.561 3.561
Al2O3    R-3c      4.750 4.750 12.962
MgF2     P4_2/mnm  4.595 4.595 3.030
CdTe     F-43m     6.523 6.523 6.523
GaAs     F-43m     5.649 5.649 5.649
AlN      P6_3mc    3.101 3.101 4.969
TiO2     P4_2/mnm  4.583 4.583 2.951
KBr      Fm-3m     6.537 6.537 6.537
KCl      Fm-3m     6.230 6.230 6.230
ZnO      P6_3mc    3.231 3.231 5.201
LiF      Fm-3m     3.977 3.977 3.977
MgO      Fm-3m     4.187 4.187 4.187
Ge       Fd-3m     5.654 5.654 5.654
SiC      P6_3mc    3.074 3.074 10.063
```
